# Adsorption of small molecules: BaTi12Zn4, polymorph F1

BaTi12Zn4 is treated as an alloy, with no charges.

## Set-up

The slabs are cut from F1-64, the ordering of polymorph F1 that stands for the most weight at 300 K, 98%. Its indices are those of the surface energies.

The adsorption energy is E = E_both − E_slab − E_molecule, which is negative where the molecule binds. It bears on how the crystal takes to air, and on its use as a sensor or a catalyst.

The face is (001), on its best cut. It is in a slab of 136 atoms whose surface cell is 8.13 by 8.13 Å at 90.0°, with one molecule in it. The sites are searched in PET-MAD, an open machine-learned potential trained on r²SCAN, with the D3 dispersion correction added. In each try the molecule is turned at random, lowered at a random place until it touches, and relaxed together with 16 of the slab's atoms. Those over 4 Å under the top are held. Water is also started split, as OH and H. A molecule counts as split if its own bonds have changed. After each try the molecule is taken away and the face relaxed again. If that lies over 0.05 eV under the clean face, the molecule has also set off a change of the face, and E_slab is the changed face's energy. A try doesn't count if it gains over 6 eV, if it only swaps an H with the slab, or if the molecule or a piece of it ends over 4.5 Å from the slab.

## The search

PET-MAD returned −796.7431 eV for the clean slab, and the following for the molecules alone.

| Molecule | Energy (eV) | Bonds (Å) |
| --- | --- | --- |
| H₂O | −15.3019 | O–H 0.96, O–H 0.96 |
| CO₂ | −24.7570 | C–O 1.16, C–O 1.16 |
| CO | −16.0395 | O–C 1.13 |
| NH₃ | −20.7768 | N–H 1.01, N–H 1.01, N–H 1.01 |

### H₂O

The contacts are the shortest distance from each of the molecule's elements to the slab, and name the molecule's atom first. The height is its mean above the face's outermost atom.

| Started | Ended | Energy (eV) | E_slab (eV) | Adsorption energy (eV) | Its bonds (Å) | Closest contacts (Å) | Height (Å) | Face's largest move (Å) | Counts |
| --- | --- | --- | --- | --- | --- | --- | --- | --- | --- |
| split | split | −814.9250 | −796.7431 | −2.880 | O–H 0.96 | H–Zn 1.78, O–Zn 2.87 | 0.95 | 0.25 | yes |
| split | split | −814.8635 | −796.7431 | −2.818 | O–H 0.96 | H–Zn 1.79, O–Ba 2.88 | 1.08 | 0.27 | yes |
| split | split | −814.8620 | −796.7431 | −2.817 | O–H 0.96 | H–Zn 1.79, O–Ba 2.88 | 1.07 | 0.28 | yes |
| split | split | −814.8615 | −796.7431 | −2.816 | O–H 0.96 | H–Zn 1.78, O–Ba 2.87 | 1.09 | 0.28 | yes |
| split | split | −814.8615 | −796.7431 | −2.816 | O–H 0.96 | H–Zn 1.78, O–Ba 2.88 | 1.08 | 0.27 | yes |
| split | split | −814.7982 | −796.7431 | −2.753 | O–H 0.96 | H–Zn 1.79, O–Ba 2.78 | 1.09 | 0.33 | yes |
| split | split | −814.6093 | −796.7431 | −2.564 | O–H 0.96 | H–Zn 1.80, O–Ba 2.53 | 1.39 | 0.18 | yes |
| whole | whole | −812.7208 | −796.7431 | −0.676 | O–H 0.96, O–H 1.04 | H–Zn 2.56, O–Ba 2.83 | 1.70 | 0.11 | yes |
| whole | whole | −812.7166 | −796.7431 | −0.672 | O–H 0.96, O–H 1.03 | H–Zn 2.72, O–Ba 2.83 | 1.81 | 0.10 | yes |
| whole | whole | −812.6825 | −796.7431 | −0.637 | O–H 0.96, O–H 1.04 | H–Zn 2.49, O–Ba 2.72 | 1.64 | 0.11 | yes |
| whole | whole | −812.6540 | −796.7431 | −0.609 | O–H 0.96, O–H 0.99 | O–Ba 2.86, H–Ba 3.15 | 2.30 | 0.04 | yes |
| whole | whole | −812.4488 | −796.7431 | −0.404 | O–H 0.96, O–H 0.97 | O–Ba 2.80, H–Ba 3.30 | 2.96 | 0.10 | yes |
| whole | whole | −812.4449 | −796.7431 | −0.400 | O–H 0.96, O–H 0.96 | O–Ba 2.79, H–Ba 3.42 | 3.14 | 0.06 | yes |
| whole | whole | −812.4422 | −796.7431 | −0.397 | O–H 0.96, O–H 0.96 | O–Ba 2.80, H–Ba 3.43 | 3.17 | 0.06 | yes |

### CO₂

| Started | Ended | Energy (eV) | E_slab (eV) | Adsorption energy (eV) | Its bonds (Å) | Closest contacts (Å) | Height (Å) | Face's largest move (Å) | Counts |
| --- | --- | --- | --- | --- | --- | --- | --- | --- | --- |
| whole | whole | −824.3426 | −796.7431 | −2.843 | C–O 1.28, C–O 1.29 | O–Ba 2.56, C–Ba 2.82 | 1.37 | 0.29 | yes |
| whole | whole | −824.3326 | −796.7431 | −2.833 | C–O 1.28, C–O 1.29 | O–Ba 2.55, C–Ba 2.82 | 1.37 | 0.27 | yes |
| whole | whole | −824.3320 | −796.7431 | −2.832 | C–O 1.28, C–O 1.29 | O–Ba 2.55, C–Ba 2.82 | 1.38 | 0.28 | yes |
| whole | whole | −824.3229 | −796.7431 | −2.823 | C–O 1.28, C–O 1.29 | O–Ba 2.55, C–Ba 2.81 | 1.36 | 0.25 | yes |
| whole | whole | −824.3220 | −796.7431 | −2.822 | C–O 1.28, C–O 1.29 | O–Ba 2.55, C–Ba 2.81 | 1.35 | 0.26 | yes |
| whole | whole | −821.9054 | −796.7431 | −0.405 | C–O 1.16, C–O 1.17 | O–Ba 6.02, C–Ba 6.26 | 6.12 | 0.05 | no: it left the face |
| whole | whole | −821.8964 | −796.7431 | −0.396 | C–O 1.16, C–O 1.17 | O–Ba 4.95, C–Ba 5.65 | 5.55 | 0.03 | no: it left the face |

### CO

| Started | Ended | Energy (eV) | E_slab (eV) | Adsorption energy (eV) | Its bonds (Å) | Closest contacts (Å) | Height (Å) | Face's largest move (Å) | Counts |
| --- | --- | --- | --- | --- | --- | --- | --- | --- | --- |
| whole | whole | −814.6776 | −796.7431 | −1.895 | O–C 1.28 | C–Zn 1.91, O–Ba 2.68 | 0.70 | 0.12 | yes |
| whole | whole | −814.6736 | −796.7431 | −1.891 | O–C 1.29 | C–Zn 1.91, O–Ba 2.67 | 0.70 | 0.15 | yes |
| whole | whole | −814.6704 | −796.7431 | −1.888 | O–C 1.29 | C–Zn 1.91, O–Ba 2.68 | 0.69 | 0.12 | yes |
| whole | whole | −814.6703 | −796.7431 | −1.888 | O–C 1.29 | C–Zn 1.91, O–Ba 2.68 | 0.70 | 0.11 | yes |
| whole | whole | −814.6701 | −796.7431 | −1.888 | O–C 1.28 | C–Zn 1.91, O–Ba 2.63 | 0.67 | 0.19 | yes |
| whole | whole | −814.6697 | −796.7431 | −1.887 | O–C 1.29 | C–Zn 1.91, O–Ba 2.68 | 0.69 | 0.13 | yes |
| whole | whole | −813.0264 | −796.7431 | −0.244 | O–C 1.14 | C–Ba 2.97, O–Ba 4.11 | 3.43 | 0.06 | yes |

### NH₃

| Started | Ended | Energy (eV) | E_slab (eV) | Adsorption energy (eV) | Its bonds (Å) | Closest contacts (Å) | Height (Å) | Face's largest move (Å) | Counts |
| --- | --- | --- | --- | --- | --- | --- | --- | --- | --- |
| whole | whole | −818.0042 | −796.7431 | −0.484 | N–H 1.01, N–H 1.01, N–H 1.01 | N–Ba 3.01, H–Ba 3.49 | 3.14 | 0.06 | yes |
| whole | whole | −818.0017 | −796.7431 | −0.482 | N–H 1.01, N–H 1.01, N–H 1.01 | N–Ba 3.01, H–Ba 3.52 | 3.14 | 0.07 | yes |
| whole | whole | −818.0003 | −796.7431 | −0.480 | N–H 1.01, N–H 1.01, N–H 1.02 | N–Ba 2.98, H–Ba 3.37 | 2.94 | 0.08 | yes |
| whole | whole | −818.0001 | −796.7431 | −0.480 | N–H 1.01, N–H 1.01, N–H 1.02 | N–Ba 2.99, H–Ba 3.44 | 3.02 | 0.07 | yes |
| whole | whole | −817.9977 | −796.7431 | −0.478 | N–H 1.01, N–H 1.01, N–H 1.02 | N–Ba 3.00, H–Ba 3.42 | 2.91 | 0.09 | yes |
| whole | whole | −817.9972 | −796.7431 | −0.477 | N–H 1.01, N–H 1.01, N–H 1.01 | N–Ba 3.01, H–Ba 3.47 | 3.16 | 0.07 | yes |
| whole | whole | −817.9714 | −796.7431 | −0.452 | N–H 1.01, N–H 1.01, N–H 1.01 | N–Ba 3.01, H–Ba 3.49 | 3.27 | 0.07 | yes |

For the most strongly bound try, H₂O, split, E = −814.9250 − (−796.7431) − (−15.3019) = −2.880 eV. The whole search took 10 minutes on a machine with 60 CPU cores.

## Result

| Molecule | PET-MAD (eV) | Closest contacts (Å) |
| --- | --- | --- |
| H₂O, split | −2.88 | H–Zn 1.78, O–Zn 2.87 |
| CO₂ | −2.84 | O–Ba 2.56, C–Ba 2.82 |
| CO | −1.90 | C–Zn 1.91, O–Ba 2.68 |
| H₂O | −0.68 | H–Zn 2.56, O–Ba 2.83 |
| NH₃ | −0.48 | N–Ba 3.01, H–Ba 3.49 |

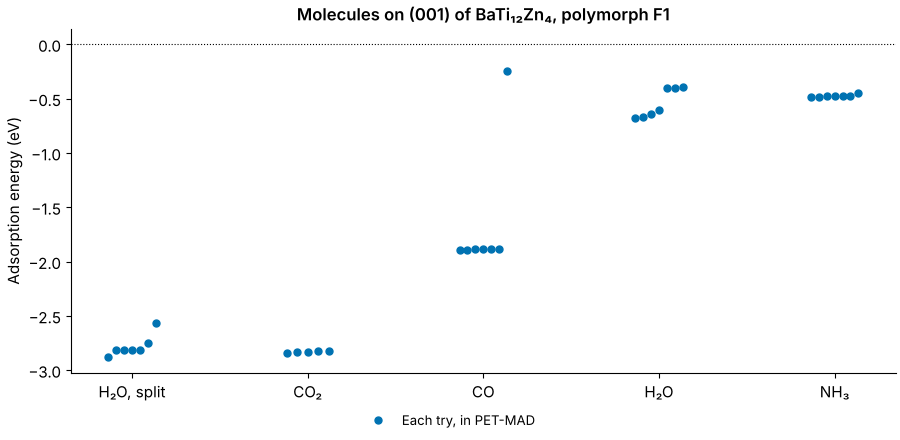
The adsorption energy at the end of each try that counts. Below zero the molecule is bound.

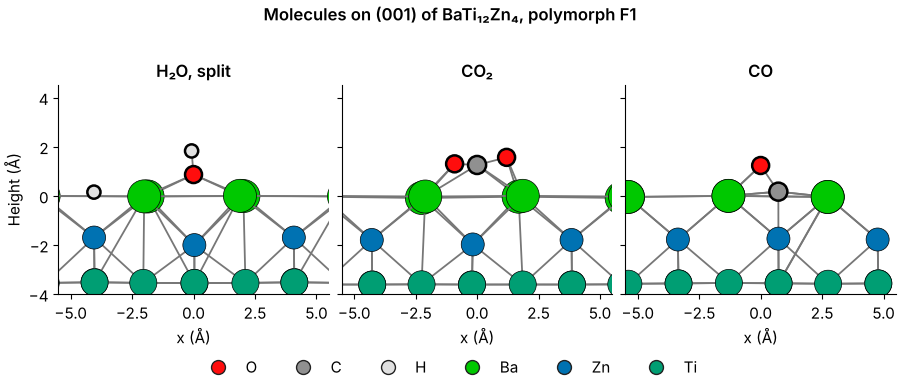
The geometries of the most strongly bound molecules in PET-MAD, seen along y, with a slice of the slab 7.2 Å deep. The molecule's atoms have heavy outlines and are drawn in front, and heights are from the face's outermost atom, which can lie outside the slice.

## Limits

These are static energies at 0 K for one molecule in each cell, with no zero-point energy or entropy. No barrier to splitting was calculated, and a search from random starts can miss the lowest site. Molecules with a spin, such as O₂, were left out, as PET-MAD has none. A try of CO₂ that ended 4.9 Å from the slab still has −0.40 eV, so PET-MAD probably overbinds this molecule by about that much. No try has a value in DFT, so these have no error bar.
